# The statistical mechanics of Ba2Ge3Br16

The nominal charges in Ba2Ge3Br16 are Ba +2, Ge +4 and Br -1. This works out the orderings within each of its polymorphs, which polymorph is lowest at each temperature, and whether it would split into other compounds. These energies come from a learned interatomic potential, not from DFT, and are for static structures at zero pressure. Heights are in meV per atom above the lowest state that the search found. A structure is given by its space group, its conventional cell in Å and degrees, and one atom of each site, with its Wyckoff position and fractional coordinates. Wave vectors and meshes refer to the primitive cell that was calculated, which isn't always the one printed. An atom's neighbours are those within 1.2 times the distance of its nearest, with each distance scaled by the two atoms' covalent radii, and any within the sum of those radii.

## Exchanges

The energy in eV to exchange two atoms and relax, from the cheapest to the dearest exchange tried:
In S1, in a cell of 42 atoms: Ge with Ba, 4.65 to 5.20.
In S2, in a cell of 42 atoms: Ge with Ba, 3.79 to 4.84.
In S3, in a cell of 42 atoms: Ge with Ba, 3.30 to 4.07.
In S4, in a cell of 42 atoms: Ge with Ba, 3.81 to 5.63.
In S5, in a cell of 42 atoms: Ge with Ba, 2.84 to 4.19.
In S6, in a cell of 42 atoms: Ge with Ba, 3.25 to 5.57.
In S7, in a cell of 42 atoms: Ge with Ba, 4.31 to 5.43.
In S8, in a cell of 42 atoms: Ge with Ba, 3.44 to 5.38.
In S9, in a cell of 42 atoms: Ge with Ba, 4.11 to 5.27.
In S10, in a cell of 42 atoms: Ge with Ba, 3.32 to 5.30.
In S11, in a cell of 42 atoms: Ge with Ba, 3.88 to 5.18.
In S12, in a cell of 42 atoms: Ge with Ba, 3.67 to 5.06.

## Competing phases

54 phases of these elements were relaxed in the same potential. They are known or predicted structures, some with an element swapped. The lowest mixture of them with the composition Ba2Ge3Br16, by shares of the atoms, with formation energies in eV per atom:
0.2857 of BaBr2 (Pnma), -2.5845
0.7143 of GeBr4 (Pa-3), -0.7184
The mixture's formation energy is -1.2516 and that of the lowest state of Ba2Ge3Br16 is -1.2084 eV per atom, so the crystal lies 43.2 meV/atom above the mixture at 0 K, without zero-point energy. At 0 K in this potential, Ba2Ge3Br16 is unstable against decomposition into BaBr2 and GeBr4. A competing phase that the list lacks would raise that height.

Other phases, with the space group that each started in, its formation energy in eV per atom and its height in meV per atom above that mixture's plane, which isn't unique, as the mixture has fewer phases than elements:
Ge (Fd-3m) 0.000, 0
GeBr4 (P21/c) -0.717, +2
BaBr2 (P-62m) -2.582, +2
GeBr3 (C2/m) -0.668, +5
BaBr2 (Fm-3m) -2.577, +8
Ge (P63/mmc) 0.008, +8
Ge3Br8 (F-43c) -0.643, +10
BaBr2 (P4/n) -2.568, +16
Ge (P63/mmc) 0.018, +18
GeBr2 (P21/c) -0.578, +21
GeBr2 (Pnma) -0.573, +26
Ba2GeBr6 (P21/c) -1.896, +26
GeBr2 (C2/c) -0.559, +40
GeBr2 (R-3m) -0.554, +44
BaBr3 (P21/m) -1.854, +309
BaBr4 (P-1) -1.509, +401
BaGe6 (Cmcm) -0.184, +667
Ba7Ge39 (Cmc21) -0.213, +694
Ba8Ge43 (R32) -0.229, +706
Br2 (Cmce) 0.000, +898
Br2 (Fddd) 0.056, +954
BaGe3 (P63/mmc) -0.384, +1105
Br2 (Immm) 0.234, +1132
Ba4GeBr4 (C2/m) -1.889, +1158
Ba5GeBr5 (C2/m) -1.882, +1234
BaGe2 (Pnma) -0.583, +1403
BaGe2 (P-3m1) -0.576, +1410
BaGe2 (I41/amd) -0.547, +1439
Ba4Ge3Br2 (P21/c) -1.308, +1540
Ba3Ge5 (Cmcm) -0.613, +1621
Ba5GeBr4 (I4/m) -1.700, +1638
Br2 (Pm-3m) 0.758, +1656
Ba4GeBr3 (P2/c) -1.657, +1658
Ba3GeBr2 (Fddd) -1.586, +1693
Ba2Ge3 (Cmcm) -0.571, +1812
Ba3Ge4 (Cmmm) -0.644, +1910
Ba3Ge4 (P42/mnm) -0.642, +1911
Ba3Ge4 (P63/m) -0.596, +1958
BaGe (Cmcm) -0.681, +2298
Ba7Ge6 (Pnma) -0.642, +2566
Ba5Ge4 (C2/m) -0.617, +2693
Ba3Ge2 (P43212) -0.615, +2960
Ba5Ge3 (P4/ncc) -0.596, +3128
Ba5Ge3 (I4/mcm) -0.592, +3131
Ba2Ge (Pnma) -0.585, +3387
Ba2Ge (Fm-3m) -0.532, +3440
Ba5Ge2 (C2/c) -0.451, +3804
Ba (Im-3m) 0.000, +5958
Ba (Cmcm) 0.000, +5958
Ba (Fm-3m) 0.014, +5972

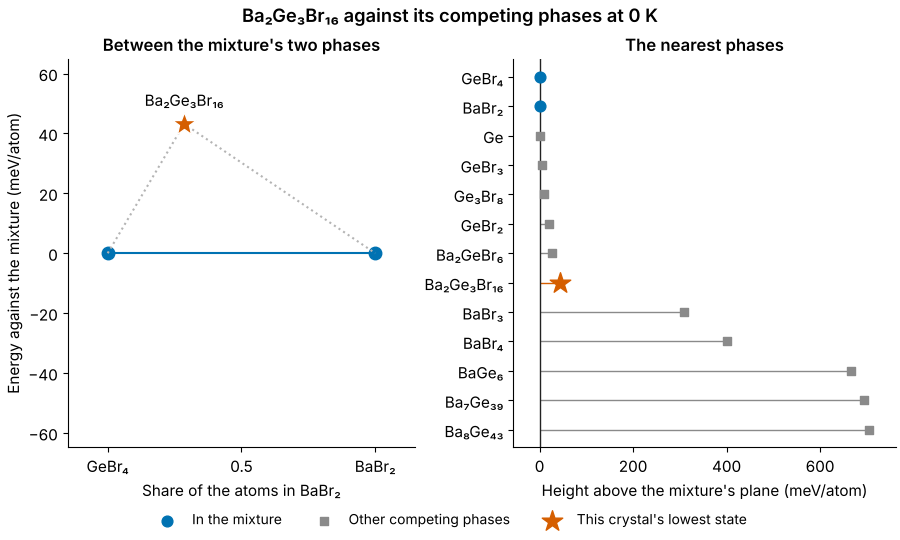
At 0 K the lowest state of Ba2Ge3Br16 lies 43.2 meV/atom above the lowest mixture of the competing phases that were tried, which by shares of the atoms is 71% GeBr4 and 29% BaBr2. On the right, the lowest form of each nearby phase is set against a plane through the mixture's energies. With fewer phases than elements that plane isn't unique, so the other phases' heights depend on its choice.

## The polymorphs against temperature

A polymorph is one ordered structure, or one framework with all its orderings, and states of nearly the same structure count as one. Its free energy is its static energy, with the free energy of its own orderings if it has any, plus harmonic vibrations, which for a framework are interpolated between those of up to three orderings. The symmetry copies of a framework's lowest ordering don't count as entropy in it. Polymorphs don't mix: at each temperature the crystal takes the one of lowest free energy. The harmonic estimate flatters floppy frameworks, above all when hot, and knows nothing of melting. Orderings are worked out for only a few frameworks at most, so any other polymorph has no entropy of mixing, and its free energy is an upper bound.

The polymorphs in order of free energy at 300 K, with the space group (at a tolerance of its own, so it can differ from the other tables') and the volume in Å³/atom of the lowest state, and the energy in meV per atom above the products: static, and then the free energy at 100, 300, 600 and 900 K:
S2, P21, 36.62: +43.3; +41.4, +38.4, +86.1, +145.7
S1, P1, 35.36: +43.2; +41.8, +39.6, +88.6, +149.5
S4, P1, 36.76: +45.2; +43.1, +39.8, +87.0, +146.0
S5, P1, 36.75: +45.5; +43.3, +39.8, +86.7, +145.5
S6, P1, 36.65: +45.8; +43.9, +40.8, +88.2, +147.6
S9, P-1, 37.27: +46.6; +44.5, +41.0, +88.0, +146.9
S12, P1, 36.80: +47.1; +44.9, +41.3, +88.1, +146.7
S32, P1, 37.93: +49.0; +46.2, +41.3, +86.2, +143.0
S10, P1, 37.30: +46.7; +44.7, +41.4, +88.7, +147.8
S19, P1, 37.34: +48.4; +45.9, +41.6, +87.3, +145.0
S56, P1, 37.83: +49.9; +46.9, +41.8, +86.3, +142.7
S18, P1, 37.21: +48.0; +45.7, +41.9, +88.3, +146.6
S35, P1, 37.52: +49.0; +46.4, +41.9, +87.4, +144.7
S7, P-1, 35.74: +46.3; +44.6, +42.1, +90.5, +150.8
S39, P1, 37.29: +49.3; +46.7, +42.2, +87.7, +145.1
S3, P1, 35.86: +44.7; +43.6, +42.2, +92.3, +154.3
S81, P1, 37.69: +50.4; +47.5, +42.3, +86.7, +143.1
S8, P1, 36.79: +46.5; +44.9, +42.4, +90.8, +151.1
S11, P1, 36.21: +46.9; +45.4, +43.2, +91.9, +152.6
S116, P1, 37.63: +51.4; +48.5, +43.3, +87.7, +144.1
S123, P1, 37.56: +51.7; +48.7, +43.6, +88.0, +144.4
S139, P1, 37.80: +52.1; +49.1, +43.9, +88.2, +144.4
S138, P1, 38.37: +52.0; +49.1, +43.9, +88.3, +144.7
S145, P1, 37.90: +52.3; +49.3, +44.0, +88.2, +144.4
S167, P1, 37.89: +53.0; +49.9, +44.3, +88.1, +143.8 (soft modes, so its free energy is rough)
S195, P1, 38.72: +53.6; +50.4, +44.8, +88.5, +144.1 (soft modes, so its free energy is rough)
S213, Pc, 38.80: +54.2; +51.0, +45.3, +89.0, +144.6 (soft modes, so its free energy is rough)
S264, P1, 38.75: +56.1; +52.7, +46.6, +89.5, +144.5 (soft modes, so its free energy is rough)
S188, P1, 37.46: +53.5; +51.5, +48.1, +95.3, +154.4 (vibrations borrowed from the most alike state)
S251, C2, 33.89: +55.8; +55.7, +56.5, +109.8, +174.9

Would Ba2Ge3Br16 split into other compounds? At each temperature in K, its lowest polymorph, that polymorph's free energy in meV per atom above the products', so that it splits where this is positive, and the reaction:
0 (static): S1, +43.2; Ba2Ge3Br16 → 2 BaBr2 + 3 GeBr4
100: S2, +41.4; Ba2Ge3Br16 → 2 BaBr2 + 3 GeBr4
200: S2, +39.7; Ba2Ge3Br16 → 2 BaBr2 + 3 GeBr4
300: S2, +38.4; Ba2Ge3Br16 → 2 BaBr2 + 3 GeBr4
450: S2, +55.0; Ba2Ge3Br16 → 2 BaBr2 + 3 GeBr4 (gas)
600: S2, +86.1; Ba2Ge3Br16 → 2 BaBr2 + 3 GeBr4 (gas)
750: S56, +114.9; Ba2Ge3Br16 → 2 BaBr2 + 3 GeBr4 (gas)
900: S56, +142.7; Ba2Ge3Br16 → 2 BaBr2 + 3 GeBr4 (gas)

In this potential, at 100, 200 and 300 K Ba2Ge3Br16 is unstable, and would split into BaBr2 and GeBr4; at 450, 600, 750 and 900 K it is unstable, and would split into BaBr2 and GeBr4 gas. The products are the lowest mixture of the competing phases at each temperature, as ordered harmonic solids or ideal gases at 1 bar. There are no liquids, so a temperature at which a gas appears is rough. They form no solid solutions, which flatters a hot crystal. Nothing here says how fast it would split.

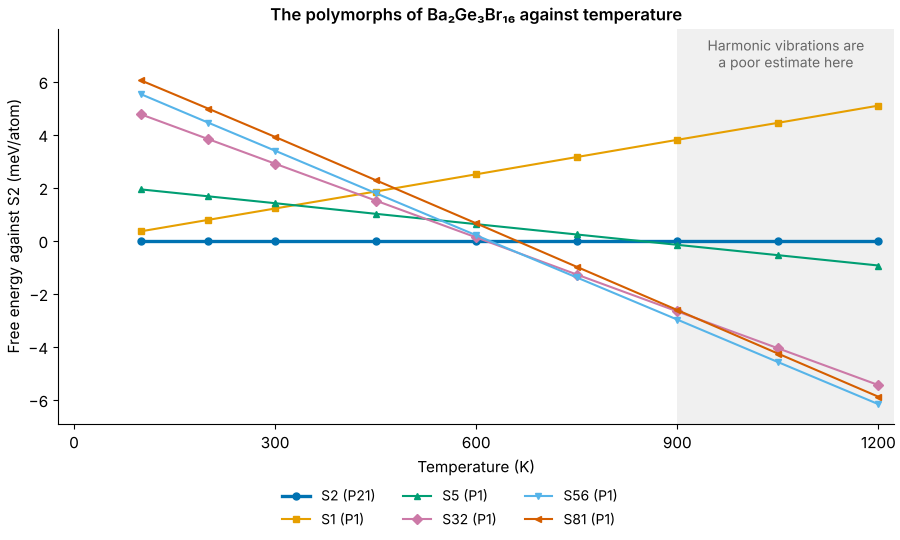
The free energies of the 6 polymorphs that come nearest to the lowest at some temperature up to 900 K, each with harmonic vibrations and any orderings of its own. The lowest is S2 from 100 to 600 K and S56 from 750 to 900 K. The next is S1 at 300 K, 1.2 meV/atom higher, and S32 at 900 K, 0.3 meV/atom higher.

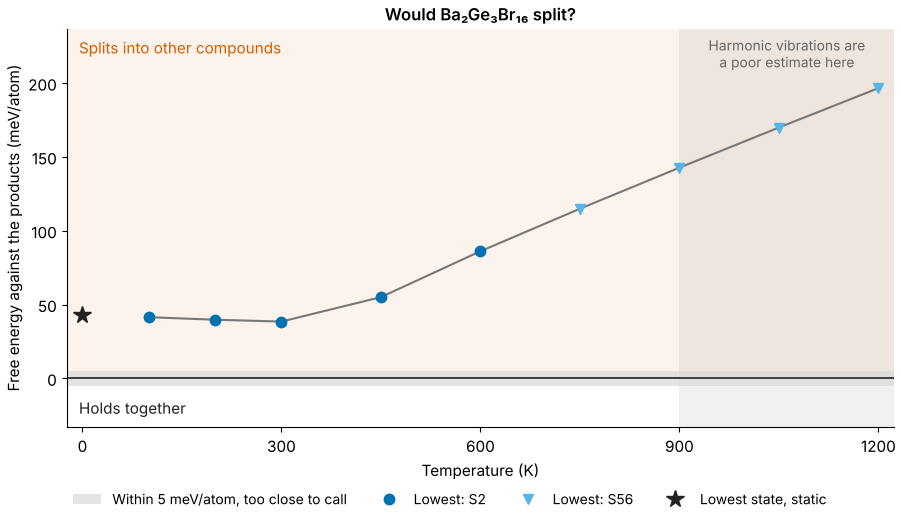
The free energy of the lowest polymorph against the lowest products at each temperature, in the learned potential with harmonic vibrations on both sides. It lies at +38.4 meV/atom at 300 K and +142.7 at 900 K. The products are BaBr2 and GeBr4 at 300 K, and BaBr2 and GeBr4 gas at 900 K. They form no solid solutions, and nothing is allowed to melt.
